# The melt: density, structure, diffusion, conductivity and viscosity: Sr5Ti9Hg3PbO27, polymorph F3

The nominal charges in Sr5Ti9Hg3PbO27 are Sr +2, Ti +4, Hg +2, Pb +2 and O -2.

Classical molecular dynamics of the melt in a learned interatomic potential, with diffusion from mean squared displacements and viscosity from the Green–Kubo relation. A melt has no memory of a polymorph, so this holds for the composition. The box holds 270 atoms for 82 ps, so the melt cannot part into two liquids or lose a gas as a real one might, and diffusion in so small a box is somewhat too slow. The nuclei are classical, and the potential has no explicit electrons.

A box of 270 atoms was melted at 3200 K and drawn out into a cube. Copies were run at 1.05, 1.2 and 1.35 times 2160 K, from which a slab of polymorph F3 showed signs of melting beside its melt in the runs on the crystal. The melting point may lie well below that. Each settled for 12 ps and was measured for 20 ps at zero pressure, and then ran for 50 ps at its mean volume with a weak thermostat. The time step was 2 fs.

A run is left out if it swelled to over 2.5 times the volume of the crystal at rest, as when something boils off, or if its volume drifted steadily by over 6% from the first three tenths of the measured stretch to the last three. So is any run hotter than one that swelled.

| T (K) | Volume over the crystal's | Drift (%) | Kept |
| --- | --- | --- | --- |
| 2270 | 1.49 ± 0.01 | -0.8 | yes |
| 2590 | 1.55 ± 0.02 | -1.6 | yes |
| 2920 | 1.66 ± 0.04 | 2.5 | yes |

## Density and heat capacity

The enthalpy is measured from the crystal at rest, whose volume is 11.69 Å³ per atom. Errors are from five blocks, and are doubled, since a melt's blocks are correlated. The density is 1.66054 × 46.886/V, where 46.886 is the mean atomic mass.

| T set (K) | T found (K) | Enthalpy (meV/atom) | V (Å³/atom) | Density (g/cm³) |
| --- | --- | --- | --- | --- |
| 2270 | 2267 | 837.7 ± 8.0 | 17.45 ± 0.17 | 4.461 ± 0.044 |
| 2590 | 2580 | 951.3 ± 12.7 | 18.09 ± 0.18 | 4.305 ± 0.044 |
| 2920 | 2924 | 1088.9 ± 14.1 | 19.43 ± 0.51 | 4.007 ± 0.106 |

A melt that is still settling, or boiling, shows a drift. These are successive tenths of each measured stretch, as the enthalpy and V.

| Tenth | 2270 K | 2590 K | 2920 K |
| --- | --- | --- | --- |
| 1 | 850.5, 17.23 | 954.1, 18.18 | 1054.2, 19.02 |
| 2 | 840.4, 17.64 | 941.8, 18.31 | 1077.8, 18.78 |
| 3 | 816.4, 17.37 | 968.8, 18.38 | 1110.5, 19.67 |
| 4 | 847.5, 17.80 | 961.1, 18.21 | 1098.0, 19.44 |
| 5 | 840.6, 17.65 | 915.7, 17.90 | 1085.0, 18.79 |
| 6 | 830.9, 17.51 | 956.1, 17.86 | 1113.0, 19.56 |
| 7 | 853.3, 17.52 | 927.8, 18.05 | 1100.5, 20.15 |
| 8 | 843.2, 17.56 | 953.1, 18.26 | 1090.3, 20.59 |
| 9 | 838.0, 16.90 | 970.3, 17.98 | 1071.1, 18.95 |
| 10 | 816.0, 17.35 | 964.2, 17.74 | 1088.1, 19.36 |

A straight line's slope is Σ (T − T̄) y / Σ (T − T̄)², with the temperatures found, and its error is from the points' errors or their scatter, whichever is larger. With y = ln V the expansion is 35.43/215985 = 164 ± 43 × 10⁻⁶/K, and with y the enthalpy the heat capacity is 82635/215985 = 0.3826 meV/K per atom, or 4.44 ± 0.29 k.

## Structure

g(r) is the density of one element's atoms at a distance r from another's, over their mean density. It was gathered in steps of 0.05 Å, and is printed in steps of 0.1 Å from the first that isn't empty.

At 2270 K:

| r (Å) | O–O | O–Ti | O–Sr | O–Hg | O–Pb | Ti–Ti | Ti–Sr | Ti–Hg | Ti–Pb | Sr–Sr | Sr–Hg | Sr–Pb | Hg–Hg | Hg–Pb | Pb–Pb |
| --- | --- | --- | --- | --- | --- | --- | --- | --- | --- | --- | --- | --- | --- | --- | --- |
| 1.25 | 0.02 | 0 | 0 | 0 | 0 | 0 | 0 | 0 | 0 | 0 | 0 | 0 | 0 | 0 | 0 |
| 1.35 | 0.05 | 0 | 0 | 0 | 0 | 0 | 0 | 0 | 0 | 0 | 0 | 0 | 0 | 0 | 0 |
| 1.45 | 0.08 | 0 | 0 | 0 | 0 | 0 | 0 | 0 | 0 | 0 | 0 | 0 | 0 | 0 | 0 |
| 1.55 | 0.05 | 0.29 | 0 | 0 | 0 | 0 | 0 | 0 | 0 | 0 | 0 | 0 | 0 | 0 | 0 |
| 1.65 | 0.03 | 2.63 | 0 | 0 | 0 | 0 | 0 | 0 | 0 | 0 | 0 | 0 | 0 | 0 | 0 |
| 1.75 | 0.01 | 6.62 | 0 | 0.03 | 0 | 0 | 0 | 0 | 0 | 0 | 0 | 0 | 0 | 0 | 0 |
| 1.85 | 0 | 7.30 | 0 | 0.64 | 0.05 | 0 | 0 | 0 | 0 | 0 | 0 | 0 | 0 | 0 | 0 |
| 1.95 | 0 | 5.20 | 0.02 | 1.86 | 0.40 | 0 | 0 | 0 | 0 | 0 | 0 | 0 | 0 | 0 | 0 |
| 2.05 | 0.01 | 3.06 | 0.19 | 2.44 | 1.18 | 0 | 0 | 0 | 0 | 0 | 0 | 0 | 0 | 0 | 0 |
| 2.15 | 0.03 | 1.62 | 0.78 | 2.19 | 1.97 | 0 | 0 | 0 | 0 | 0 | 0 | 0 | 0 | 0 | 0 |
| 2.25 | 0.12 | 0.91 | 1.64 | 1.73 | 2.37 | 0 | 0 | 0 | 0 | 0 | 0 | 0 | 0 | 0 | 0 |
| 2.35 | 0.34 | 0.54 | 2.46 | 1.34 | 2.13 | 0 | 0 | 0 | 0 | 0 | 0 | 0 | 0.23 | 0 | 0 |
| 2.45 | 0.68 | 0.38 | 2.82 | 1.10 | 1.82 | 0.01 | 0 | 0.01 | 0 | 0 | 0 | 0 | 0.68 | 0 | 0 |
| 2.55 | 1.15 | 0.31 | 2.64 | 0.91 | 1.54 | 0.05 | 0 | 0.06 | 0 | 0 | 0 | 0 | 1.88 | 0.09 | 0 |
| 2.65 | 1.56 | 0.23 | 2.32 | 0.88 | 1.28 | 0.21 | 0.01 | 0.14 | 0.01 | 0.01 | 0.02 | 0 | 1.38 | 0.08 | 0 |
| 2.75 | 1.91 | 0.20 | 1.96 | 0.76 | 1.17 | 0.55 | 0.06 | 0.35 | 0.12 | 0 | 0.07 | 0 | 1.47 | 0.26 | 0 |
| 2.85 | 2.02 | 0.22 | 1.51 | 0.73 | 1.03 | 1.00 | 0.12 | 0.58 | 0.23 | 0.03 | 0.13 | 0.02 | 1.61 | 0.38 | 0 |
| 2.95 | 2.01 | 0.24 | 1.26 | 0.76 | 0.98 | 1.32 | 0.32 | 0.90 | 0.38 | 0.02 | 0.27 | 0.04 | 1.82 | 0.60 | 0.38 |
| 3.05 | 1.86 | 0.27 | 1.03 | 0.73 | 0.76 | 1.55 | 0.74 | 1.18 | 0.71 | 0.04 | 0.51 | 0.16 | 1.73 | 0.92 | 0.71 |
| 3.15 | 1.60 | 0.31 | 0.92 | 0.74 | 0.79 | 1.67 | 1.28 | 1.48 | 1.18 | 0.08 | 0.63 | 0.18 | 2.18 | 1.20 | 0.33 |
| 3.25 | 1.36 | 0.35 | 0.80 | 0.78 | 0.76 | 1.95 | 1.81 | 1.73 | 1.59 | 0.17 | 0.89 | 0.41 | 1.61 | 1.63 | 0.32 |
| 3.35 | 1.18 | 0.44 | 0.78 | 0.78 | 0.80 | 1.97 | 2.34 | 1.80 | 1.64 | 0.39 | 1.28 | 0.75 | 2.20 | 1.73 | 0.29 |
| 3.45 | 1.03 | 0.50 | 0.70 | 0.78 | 0.67 | 1.85 | 2.48 | 1.74 | 2.04 | 0.40 | 1.12 | 0.84 | 1.77 | 1.82 | 1.25 |
| 3.55 | 0.94 | 0.64 | 0.68 | 0.80 | 0.78 | 1.78 | 2.65 | 1.80 | 2.04 | 0.73 | 1.42 | 1.02 | 1.67 | 1.63 | 1.32 |
| 3.65 | 0.87 | 0.71 | 0.69 | 0.83 | 0.78 | 1.58 | 2.61 | 1.70 | 2.16 | 1.06 | 1.65 | 1.46 | 1.73 | 2.04 | 2.50 |
| 3.75 | 0.88 | 0.82 | 0.67 | 0.82 | 0.72 | 1.20 | 2.52 | 1.45 | 2.16 | 1.12 | 1.59 | 1.38 | 1.49 | 1.96 | 1.31 |
| 3.85 | 0.85 | 0.92 | 0.69 | 0.85 | 0.83 | 0.91 | 2.34 | 1.43 | 1.95 | 1.46 | 1.55 | 1.36 | 1.66 | 1.65 | 1.90 |
| 3.95 | 0.82 | 1.02 | 0.74 | 0.86 | 0.85 | 0.66 | 2.10 | 1.16 | 1.60 | 1.46 | 1.37 | 1.51 | 1.37 | 1.72 | 1.82 |
| 4.05 | 0.80 | 1.13 | 0.76 | 0.92 | 0.80 | 0.56 | 1.99 | 1.06 | 1.52 | 1.44 | 1.41 | 1.58 | 1.41 | 1.63 | 1.53 |
| 4.15 | 0.78 | 1.20 | 0.82 | 0.98 | 0.90 | 0.48 | 1.68 | 1.03 | 1.27 | 1.66 | 1.33 | 1.40 | 1.26 | 1.34 | 1.45 |
| 4.25 | 0.77 | 1.27 | 0.91 | 1.00 | 0.95 | 0.46 | 1.40 | 0.89 | 1.11 | 1.49 | 1.22 | 1.44 | 1.31 | 1.17 | 1.11 |
| 4.35 | 0.78 | 1.31 | 0.97 | 1.03 | 0.91 | 0.45 | 1.15 | 0.76 | 1.05 | 1.46 | 1.14 | 1.42 | 1.12 | 1.34 | 1.06 |
| 4.45 | 0.78 | 1.34 | 1.03 | 1.11 | 1.03 | 0.49 | 0.98 | 0.86 | 1.05 | 1.40 | 1.02 | 1.25 | 0.98 | 1.08 | 1.59 |
| 4.55 | 0.81 | 1.34 | 1.08 | 1.16 | 1.06 | 0.52 | 0.86 | 0.81 | 0.75 | 1.36 | 0.96 | 1.13 | 0.88 | 1.10 | 1.45 |
| 4.65 | 0.84 | 1.27 | 1.12 | 1.18 | 1.13 | 0.52 | 0.79 | 0.77 | 0.78 | 1.19 | 0.94 | 1.10 | 1.05 | 0.99 | 1.16 |
| 4.75 | 0.86 | 1.24 | 1.23 | 1.17 | 1.21 | 0.57 | 0.73 | 0.74 | 0.70 | 1.14 | 0.94 | 1.03 | 0.93 | 1.09 | 0.59 |
| 4.85 | 0.92 | 1.15 | 1.28 | 1.18 | 1.21 | 0.64 | 0.66 | 0.75 | 0.62 | 1.09 | 0.74 | 0.94 | 0.90 | 1.02 | 0.92 |
| 4.95 | 0.94 | 1.07 | 1.31 | 1.12 | 1.15 | 0.72 | 0.66 | 0.78 | 0.78 | 0.94 | 0.73 | 0.96 | 0.71 | 1.09 | 1.29 |
| 5.05 | 1.02 | 1.02 | 1.31 | 1.11 | 1.16 | 0.79 | 0.64 | 0.77 | 0.78 | 0.87 | 0.79 | 0.80 | 0.84 | 1.02 | 0.65 |
| 5.15 | 1.05 | 0.99 | 1.26 | 1.09 | 1.16 | 0.84 | 0.65 | 0.84 | 0.61 | 0.87 | 0.71 | 0.77 | 0.96 | 0.88 | 0.75 |
| 5.25 | 1.09 | 0.95 | 1.21 | 1.00 | 1.18 | 0.90 | 0.62 | 0.81 | 0.76 | 0.82 | 0.72 | 0.64 | 0.80 | 0.80 | 0.85 |
| 5.35 | 1.11 | 0.94 | 1.18 | 1.00 | 1.13 | 1.01 | 0.64 | 0.88 | 0.73 | 0.78 | 0.77 | 0.67 | 0.85 | 0.96 | 0.93 |
| 5.45 | 1.12 | 0.90 | 1.10 | 0.95 | 1.05 | 1.03 | 0.65 | 0.87 | 0.84 | 0.75 | 0.79 | 0.68 | 0.94 | 0.93 | 0.39 |
| 5.55 | 1.14 | 0.91 | 1.05 | 0.93 | 0.95 | 1.10 | 0.73 | 0.87 | 0.73 | 0.78 | 0.78 | 0.75 | 0.75 | 1.06 | 0.76 |
| 5.65 | 1.12 | 0.89 | 0.98 | 0.95 | 0.95 | 1.17 | 0.73 | 0.98 | 0.83 | 0.84 | 0.84 | 0.84 | 0.94 | 0.99 | 0.73 |
| 5.75 | 1.11 | 0.89 | 0.94 | 0.97 | 0.96 | 1.19 | 0.79 | 0.97 | 0.92 | 0.80 | 0.85 | 0.78 | 0.96 | 0.96 | 0.61 |
| 5.85 | 1.11 | 0.89 | 0.92 | 0.95 | 0.89 | 1.19 | 0.86 | 1.06 | 0.90 | 0.78 | 0.88 | 0.84 | 0.90 | 1.17 | 0.68 |
| 5.95 | 1.07 | 0.91 | 0.89 | 0.94 | 0.96 | 1.25 | 0.94 | 1.11 | 0.99 | 0.87 | 0.93 | 0.80 | 0.95 | 0.91 | 0.61 |

At 2590 K:

| r (Å) | O–O | O–Ti | O–Sr | O–Hg | O–Pb | Ti–Ti | Ti–Sr | Ti–Hg | Ti–Pb | Sr–Sr | Sr–Hg | Sr–Pb | Hg–Hg | Hg–Pb | Pb–Pb |
| --- | --- | --- | --- | --- | --- | --- | --- | --- | --- | --- | --- | --- | --- | --- | --- |
| 1.15 | 0.03 | 0 | 0 | 0 | 0 | 0 | 0 | 0 | 0 | 0 | 0 | 0 | 0 | 0 | 0 |
| 1.25 | 0.05 | 0 | 0 | 0 | 0 | 0 | 0 | 0 | 0 | 0 | 0 | 0 | 0 | 0 | 0 |
| 1.35 | 0.08 | 0 | 0 | 0 | 0 | 0 | 0 | 0 | 0 | 0 | 0 | 0 | 0 | 0 | 0 |
| 1.45 | 0.09 | 0.01 | 0 | 0 | 0 | 0 | 0 | 0 | 0 | 0 | 0 | 0 | 0 | 0 | 0 |
| 1.55 | 0.09 | 0.39 | 0 | 0 | 0 | 0 | 0 | 0 | 0 | 0 | 0 | 0 | 0 | 0 | 0 |
| 1.65 | 0.04 | 2.87 | 0 | 0 | 0 | 0 | 0 | 0 | 0 | 0 | 0 | 0 | 0 | 0 | 0 |
| 1.75 | 0.01 | 6.65 | 0 | 0.06 | 0 | 0 | 0 | 0 | 0 | 0 | 0 | 0 | 0 | 0 | 0 |
| 1.85 | 0.01 | 7.10 | 0 | 0.59 | 0.10 | 0 | 0 | 0 | 0 | 0 | 0 | 0 | 0 | 0 | 0 |
| 1.95 | 0.01 | 5.17 | 0.03 | 1.56 | 0.54 | 0 | 0 | 0 | 0 | 0 | 0 | 0 | 0 | 0 | 0 |
| 2.05 | 0.02 | 3.11 | 0.26 | 2.20 | 1.40 | 0 | 0 | 0 | 0 | 0 | 0 | 0 | 0 | 0 | 0 |
| 2.15 | 0.07 | 1.74 | 0.92 | 2.01 | 2.15 | 0 | 0 | 0 | 0 | 0 | 0 | 0 | 0 | 0 | 0 |
| 2.25 | 0.16 | 1.03 | 1.82 | 1.60 | 2.35 | 0 | 0 | 0 | 0 | 0 | 0 | 0 | 0 | 0 | 0 |
| 2.35 | 0.41 | 0.64 | 2.47 | 1.34 | 2.11 | 0 | 0 | 0.01 | 0 | 0 | 0 | 0 | 0.34 | 0.10 | 0 |
| 2.45 | 0.71 | 0.46 | 2.68 | 0.99 | 1.68 | 0 | 0 | 0.03 | 0 | 0 | 0 | 0 | 0.70 | 0.05 | 0 |
| 2.55 | 1.17 | 0.32 | 2.46 | 0.92 | 1.45 | 0.06 | 0 | 0.06 | 0 | 0 | 0.01 | 0 | 1.63 | 0.13 | 0 |
| 2.65 | 1.53 | 0.26 | 2.22 | 0.80 | 1.12 | 0.26 | 0.01 | 0.19 | 0.03 | 0 | 0.06 | 0 | 2.02 | 0.20 | 0 |
| 2.75 | 1.84 | 0.25 | 1.80 | 0.79 | 1.03 | 0.61 | 0.04 | 0.36 | 0.13 | 0 | 0.09 | 0.02 | 1.96 | 0.69 | 0 |
| 2.85 | 1.98 | 0.26 | 1.49 | 0.75 | 0.98 | 1.04 | 0.15 | 0.61 | 0.34 | 0.01 | 0.21 | 0.04 | 1.94 | 0.74 | 0 |
| 2.95 | 1.92 | 0.25 | 1.25 | 0.73 | 0.96 | 1.44 | 0.40 | 0.89 | 0.57 | 0.03 | 0.47 | 0.08 | 1.81 | 1.12 | 0 |
| 3.05 | 1.80 | 0.29 | 1.04 | 0.74 | 0.79 | 1.56 | 0.73 | 1.20 | 0.93 | 0.07 | 0.51 | 0.15 | 1.94 | 1.38 | 0.18 |
| 3.15 | 1.63 | 0.34 | 0.91 | 0.74 | 0.86 | 1.75 | 1.18 | 1.33 | 1.21 | 0.18 | 0.83 | 0.37 | 1.84 | 1.88 | 0 |
| 3.25 | 1.42 | 0.40 | 0.85 | 0.78 | 0.75 | 1.94 | 1.74 | 1.44 | 1.73 | 0.26 | 0.88 | 0.49 | 1.96 | 1.74 | 0.82 |
| 3.35 | 1.20 | 0.47 | 0.77 | 0.82 | 0.72 | 2.02 | 2.09 | 1.54 | 1.51 | 0.34 | 1.19 | 0.75 | 1.59 | 1.83 | 0.47 |
| 3.45 | 1.09 | 0.56 | 0.70 | 0.82 | 0.81 | 1.95 | 2.27 | 1.56 | 1.87 | 0.55 | 1.42 | 0.77 | 1.64 | 2.03 | 0.29 |
| 3.55 | 0.98 | 0.65 | 0.70 | 0.80 | 0.80 | 1.88 | 2.41 | 1.54 | 2.15 | 0.85 | 1.56 | 1.15 | 1.46 | 1.87 | 0.68 |
| 3.65 | 0.92 | 0.72 | 0.70 | 0.79 | 0.78 | 1.59 | 2.41 | 1.33 | 2.01 | 0.93 | 1.49 | 1.28 | 1.48 | 2.05 | 1.42 |
| 3.75 | 0.85 | 0.82 | 0.72 | 0.85 | 0.87 | 1.34 | 2.35 | 1.40 | 1.92 | 1.19 | 1.74 | 1.32 | 1.42 | 1.88 | 0.37 |
| 3.85 | 0.83 | 0.92 | 0.74 | 0.85 | 0.74 | 1.03 | 2.19 | 1.33 | 1.82 | 1.29 | 1.52 | 1.25 | 1.27 | 1.79 | 0.94 |
| 3.95 | 0.83 | 0.98 | 0.71 | 0.87 | 0.83 | 0.75 | 2.14 | 1.22 | 1.56 | 1.28 | 1.57 | 1.35 | 1.21 | 1.35 | 1.33 |
| 4.05 | 0.82 | 1.10 | 0.79 | 0.96 | 0.85 | 0.60 | 1.90 | 1.05 | 1.63 | 1.51 | 1.46 | 1.47 | 1.09 | 1.72 | 0.63 |
| 4.15 | 0.79 | 1.20 | 0.84 | 0.95 | 0.94 | 0.49 | 1.67 | 0.90 | 1.35 | 1.59 | 1.18 | 1.30 | 1.05 | 1.36 | 0.80 |
| 4.25 | 0.78 | 1.24 | 0.88 | 0.97 | 0.93 | 0.52 | 1.45 | 0.88 | 1.09 | 1.57 | 1.31 | 1.38 | 0.93 | 1.07 | 0.96 |
| 4.35 | 0.76 | 1.30 | 0.93 | 1.04 | 0.95 | 0.45 | 1.19 | 0.78 | 1.13 | 1.41 | 1.23 | 1.50 | 1.03 | 1.22 | 0.82 |
| 4.45 | 0.79 | 1.31 | 0.99 | 1.04 | 1.00 | 0.51 | 1.11 | 0.88 | 1.05 | 1.32 | 1.17 | 1.20 | 1.01 | 1.24 | 0.44 |
| 4.55 | 0.81 | 1.32 | 1.06 | 1.11 | 1.19 | 0.51 | 0.98 | 0.83 | 0.86 | 1.17 | 1.16 | 1.13 | 0.99 | 1.07 | 1.00 |
| 4.65 | 0.83 | 1.25 | 1.12 | 1.12 | 1.16 | 0.62 | 0.82 | 0.77 | 0.75 | 1.24 | 1.03 | 1.13 | 0.85 | 1.10 | 0.72 |
| 4.75 | 0.89 | 1.23 | 1.23 | 1.12 | 1.19 | 0.57 | 0.77 | 0.72 | 0.81 | 1.05 | 0.92 | 1.10 | 0.74 | 1.26 | 0.23 |
| 4.85 | 0.93 | 1.17 | 1.25 | 1.11 | 1.19 | 0.66 | 0.71 | 0.79 | 0.75 | 1.07 | 0.87 | 0.99 | 0.80 | 0.94 | 0.88 |
| 4.95 | 0.97 | 1.11 | 1.29 | 1.08 | 1.14 | 0.72 | 0.68 | 0.81 | 0.83 | 0.96 | 0.85 | 0.90 | 0.83 | 0.97 | 0.77 |
| 5.05 | 0.99 | 1.02 | 1.25 | 1.07 | 1.21 | 0.76 | 0.68 | 0.81 | 0.79 | 0.93 | 0.79 | 0.88 | 0.74 | 0.98 | 0.88 |
| 5.15 | 1.05 | 1.01 | 1.24 | 1.00 | 1.19 | 0.82 | 0.68 | 0.89 | 0.83 | 0.89 | 0.80 | 0.89 | 0.88 | 0.83 | 1.04 |
| 5.25 | 1.08 | 0.96 | 1.23 | 1.05 | 1.11 | 0.89 | 0.67 | 0.84 | 0.80 | 0.84 | 0.89 | 0.92 | 0.90 | 0.86 | 0.88 |
| 5.35 | 1.10 | 0.91 | 1.13 | 1.04 | 1.10 | 0.86 | 0.69 | 0.84 | 0.83 | 0.73 | 0.87 | 0.81 | 0.78 | 0.79 | 0.24 |
| 5.45 | 1.12 | 0.91 | 1.12 | 0.98 | 1.03 | 1.00 | 0.72 | 0.84 | 0.84 | 0.72 | 0.79 | 0.82 | 0.96 | 1.07 | 0.58 |
| 5.55 | 1.11 | 0.92 | 1.04 | 0.96 | 1.04 | 1.05 | 0.69 | 0.88 | 0.81 | 0.76 | 0.89 | 0.72 | 0.75 | 0.76 | 0.39 |
| 5.65 | 1.11 | 0.88 | 1.02 | 0.99 | 0.95 | 1.11 | 0.79 | 0.94 | 0.84 | 0.72 | 0.87 | 0.94 | 0.96 | 0.82 | 0.65 |
| 5.75 | 1.11 | 0.89 | 0.98 | 0.99 | 1.03 | 1.21 | 0.83 | 0.97 | 0.95 | 0.72 | 0.91 | 0.76 | 0.73 | 0.94 | 0.84 |
| 5.85 | 1.09 | 0.89 | 0.95 | 0.97 | 0.92 | 1.18 | 0.88 | 0.99 | 1.02 | 0.76 | 0.92 | 0.78 | 0.88 | 0.91 | 0.76 |
| 5.95 | 1.05 | 0.91 | 0.92 | 0.95 | 0.96 | 1.14 | 0.91 | 1.06 | 0.94 | 0.80 | 0.93 | 0.96 | 0.93 | 0.96 | 0.78 |

At 2920 K:

| r (Å) | O–O | O–Ti | O–Sr | O–Hg | O–Pb | Ti–Ti | Ti–Sr | Ti–Hg | Ti–Pb | Sr–Sr | Sr–Hg | Sr–Pb | Hg–Hg | Hg–Pb | Pb–Pb |
| --- | --- | --- | --- | --- | --- | --- | --- | --- | --- | --- | --- | --- | --- | --- | --- |
| 1.15 | 0.08 | 0 | 0 | 0 | 0 | 0 | 0 | 0 | 0 | 0 | 0 | 0 | 0 | 0 | 0 |
| 1.25 | 0.17 | 0 | 0 | 0 | 0 | 0 | 0 | 0 | 0 | 0 | 0 | 0 | 0 | 0 | 0 |
| 1.35 | 0.14 | 0 | 0 | 0 | 0 | 0 | 0 | 0 | 0 | 0 | 0 | 0 | 0 | 0 | 0 |
| 1.45 | 0.15 | 0.02 | 0 | 0 | 0 | 0 | 0 | 0 | 0 | 0 | 0 | 0 | 0 | 0 | 0 |
| 1.55 | 0.12 | 0.57 | 0 | 0 | 0 | 0 | 0 | 0 | 0 | 0 | 0 | 0 | 0 | 0 | 0 |
| 1.65 | 0.06 | 3.53 | 0 | 0 | 0 | 0 | 0 | 0 | 0 | 0 | 0 | 0 | 0 | 0 | 0 |
| 1.75 | 0.02 | 6.70 | 0 | 0.09 | 0 | 0 | 0 | 0 | 0 | 0 | 0 | 0 | 0 | 0 | 0 |
| 1.85 | 0.01 | 7.14 | 0 | 0.46 | 0.11 | 0 | 0 | 0 | 0 | 0 | 0 | 0 | 0 | 0 | 0 |
| 1.95 | 0.01 | 5.42 | 0.06 | 1.28 | 0.89 | 0 | 0 | 0 | 0 | 0 | 0 | 0 | 0 | 0 | 0 |
| 2.05 | 0.03 | 3.24 | 0.41 | 1.74 | 1.55 | 0 | 0 | 0 | 0 | 0 | 0 | 0 | 0 | 0 | 0 |
| 2.15 | 0.10 | 1.88 | 1.04 | 1.62 | 2.17 | 0 | 0 | 0 | 0 | 0 | 0 | 0 | 0 | 0 | 0 |
| 2.25 | 0.21 | 1.11 | 1.92 | 1.26 | 1.98 | 0 | 0 | 0.01 | 0 | 0 | 0 | 0 | 0.20 | 0 | 0 |
| 2.35 | 0.48 | 0.70 | 2.47 | 1.06 | 1.99 | 0 | 0 | 0.02 | 0 | 0 | 0 | 0 | 0.33 | 0.05 | 0 |
| 2.45 | 0.81 | 0.48 | 2.58 | 0.95 | 1.76 | 0.03 | 0 | 0.02 | 0 | 0 | 0 | 0 | 1.26 | 0 | 0 |
| 2.55 | 1.15 | 0.37 | 2.45 | 0.81 | 1.46 | 0.11 | 0 | 0.10 | 0 | 0 | 0 | 0 | 2.31 | 0 | 0 |
| 2.65 | 1.54 | 0.30 | 2.11 | 0.74 | 1.22 | 0.29 | 0.03 | 0.21 | 0.04 | 0 | 0.05 | 0 | 2.26 | 0.39 | 0 |
| 2.75 | 1.80 | 0.29 | 1.80 | 0.72 | 1.07 | 0.68 | 0.08 | 0.38 | 0.19 | 0.01 | 0.08 | 0.02 | 2.97 | 0.25 | 0 |
| 2.85 | 1.96 | 0.29 | 1.57 | 0.73 | 1.01 | 1.07 | 0.23 | 0.64 | 0.36 | 0.04 | 0.28 | 0.09 | 2.13 | 1.03 | 0.23 |
| 2.95 | 1.92 | 0.30 | 1.32 | 0.77 | 0.82 | 1.51 | 0.49 | 0.66 | 0.59 | 0.05 | 0.40 | 0.06 | 2.22 | 1.03 | 0.22 |
| 3.05 | 1.75 | 0.29 | 1.07 | 0.75 | 0.85 | 1.66 | 0.79 | 0.86 | 0.65 | 0.09 | 0.73 | 0.30 | 2.37 | 1.16 | 0.80 |
| 3.15 | 1.62 | 0.34 | 0.94 | 0.75 | 0.84 | 1.93 | 1.20 | 0.98 | 1.13 | 0.17 | 0.68 | 0.22 | 2.10 | 1.59 | 0.74 |
| 3.25 | 1.46 | 0.40 | 0.88 | 0.75 | 0.90 | 1.94 | 1.81 | 1.25 | 1.54 | 0.27 | 0.99 | 0.44 | 2.35 | 1.49 | 0.70 |
| 3.35 | 1.28 | 0.50 | 0.82 | 0.76 | 0.74 | 1.92 | 2.02 | 1.39 | 1.60 | 0.38 | 1.03 | 0.46 | 1.91 | 1.74 | 1.00 |
| 3.45 | 1.12 | 0.57 | 0.77 | 0.77 | 0.75 | 1.99 | 2.33 | 1.28 | 1.94 | 0.54 | 1.01 | 0.90 | 2.02 | 1.48 | 0.77 |
| 3.55 | 1.00 | 0.65 | 0.72 | 0.77 | 0.75 | 1.86 | 2.49 | 1.35 | 1.88 | 0.72 | 1.20 | 1.02 | 1.72 | 1.64 | 1.47 |
| 3.65 | 0.95 | 0.73 | 0.74 | 0.79 | 0.78 | 1.65 | 2.38 | 1.27 | 1.98 | 0.95 | 1.15 | 1.08 | 1.77 | 1.69 | 1.26 |
| 3.75 | 0.88 | 0.83 | 0.74 | 0.83 | 0.87 | 1.33 | 2.39 | 1.20 | 1.85 | 1.01 | 1.32 | 1.42 | 1.70 | 1.89 | 1.98 |
| 3.85 | 0.87 | 0.92 | 0.75 | 0.77 | 0.77 | 1.06 | 2.28 | 1.20 | 1.90 | 1.20 | 1.17 | 1.25 | 1.56 | 1.57 | 1.62 |
| 3.95 | 0.84 | 1.01 | 0.76 | 0.84 | 0.71 | 0.84 | 2.14 | 1.06 | 1.68 | 1.38 | 1.25 | 1.52 | 1.65 | 1.69 | 1.67 |
| 4.05 | 0.80 | 1.10 | 0.83 | 0.84 | 0.89 | 0.67 | 1.89 | 1.09 | 1.58 | 1.28 | 1.26 | 1.38 | 1.33 | 1.60 | 0.91 |
| 4.15 | 0.79 | 1.14 | 0.87 | 0.92 | 0.90 | 0.56 | 1.61 | 1.01 | 1.34 | 1.31 | 1.21 | 1.12 | 1.31 | 1.40 | 1.18 |
| 4.25 | 0.77 | 1.27 | 0.90 | 0.91 | 0.97 | 0.54 | 1.48 | 0.88 | 1.24 | 1.49 | 1.19 | 1.18 | 1.18 | 1.42 | 1.23 |
| 4.35 | 0.79 | 1.28 | 0.96 | 0.98 | 1.00 | 0.53 | 1.25 | 0.83 | 1.08 | 1.46 | 1.07 | 1.00 | 1.31 | 1.22 | 1.27 |
| 4.45 | 0.81 | 1.32 | 1.00 | 1.03 | 1.05 | 0.53 | 1.06 | 0.81 | 0.88 | 1.23 | 1.02 | 1.00 | 1.17 | 1.24 | 1.41 |
| 4.55 | 0.84 | 1.32 | 1.07 | 1.06 | 1.11 | 0.55 | 0.96 | 0.80 | 0.71 | 1.32 | 0.98 | 1.26 | 1.32 | 1.06 | 0.63 |
| 4.65 | 0.85 | 1.28 | 1.15 | 1.09 | 1.12 | 0.54 | 0.90 | 0.82 | 0.91 | 1.28 | 1.06 | 1.00 | 1.09 | 1.04 | 0.95 |
| 4.75 | 0.89 | 1.24 | 1.18 | 1.09 | 1.18 | 0.57 | 0.83 | 0.81 | 1.00 | 1.19 | 0.95 | 1.04 | 1.15 | 1.08 | 1.14 |
| 4.85 | 0.93 | 1.18 | 1.27 | 1.08 | 1.18 | 0.65 | 0.79 | 0.77 | 0.66 | 1.10 | 0.90 | 0.93 | 1.12 | 1.14 | 0.95 |
| 4.95 | 0.94 | 1.10 | 1.30 | 1.04 | 1.12 | 0.69 | 0.78 | 0.81 | 0.69 | 0.94 | 0.86 | 0.90 | 0.96 | 1.16 | 0.83 |
| 5.05 | 1.02 | 1.04 | 1.26 | 1.02 | 1.16 | 0.78 | 0.72 | 0.77 | 0.72 | 1.08 | 0.77 | 0.88 | 0.88 | 0.81 | 0.58 |
| 5.15 | 1.02 | 1.01 | 1.26 | 1.00 | 1.02 | 0.86 | 0.69 | 0.87 | 0.74 | 0.97 | 0.80 | 0.80 | 1.16 | 0.92 | 0.63 |
| 5.25 | 1.06 | 0.98 | 1.20 | 1.01 | 1.03 | 0.87 | 0.75 | 0.89 | 0.77 | 0.89 | 0.77 | 0.84 | 1.10 | 0.92 | 0.74 |
| 5.35 | 1.09 | 0.94 | 1.18 | 1.04 | 1.07 | 0.90 | 0.70 | 0.85 | 0.82 | 1.03 | 0.91 | 0.84 | 0.96 | 0.91 | 0.71 |
| 5.45 | 1.10 | 0.91 | 1.09 | 0.97 | 1.06 | 1.01 | 0.79 | 0.86 | 0.78 | 0.80 | 0.82 | 0.71 | 0.87 | 0.92 | 0.94 |
| 5.55 | 1.12 | 0.91 | 1.06 | 1.01 | 1.02 | 1.07 | 0.80 | 0.88 | 0.79 | 0.79 | 0.87 | 0.86 | 1.07 | 0.85 | 0.60 |
| 5.65 | 1.12 | 0.88 | 1.02 | 0.98 | 0.98 | 1.09 | 0.79 | 0.94 | 0.81 | 0.83 | 0.81 | 0.86 | 0.96 | 1.08 | 0.93 |
| 5.75 | 1.09 | 0.90 | 0.98 | 0.94 | 0.95 | 1.12 | 0.84 | 1.03 | 0.86 | 0.82 | 0.95 | 0.78 | 1.10 | 0.96 | 1.07 |
| 5.85 | 1.08 | 0.90 | 0.93 | 0.94 | 0.95 | 1.17 | 0.87 | 0.98 | 0.90 | 0.80 | 0.85 | 0.91 | 0.94 | 1.07 | 0.87 |
| 5.95 | 1.06 | 0.91 | 0.91 | 0.92 | 0.98 | 1.15 | 0.93 | 1.01 | 0.93 | 0.87 | 0.94 | 0.78 | 1.01 | 0.95 | 0.79 |

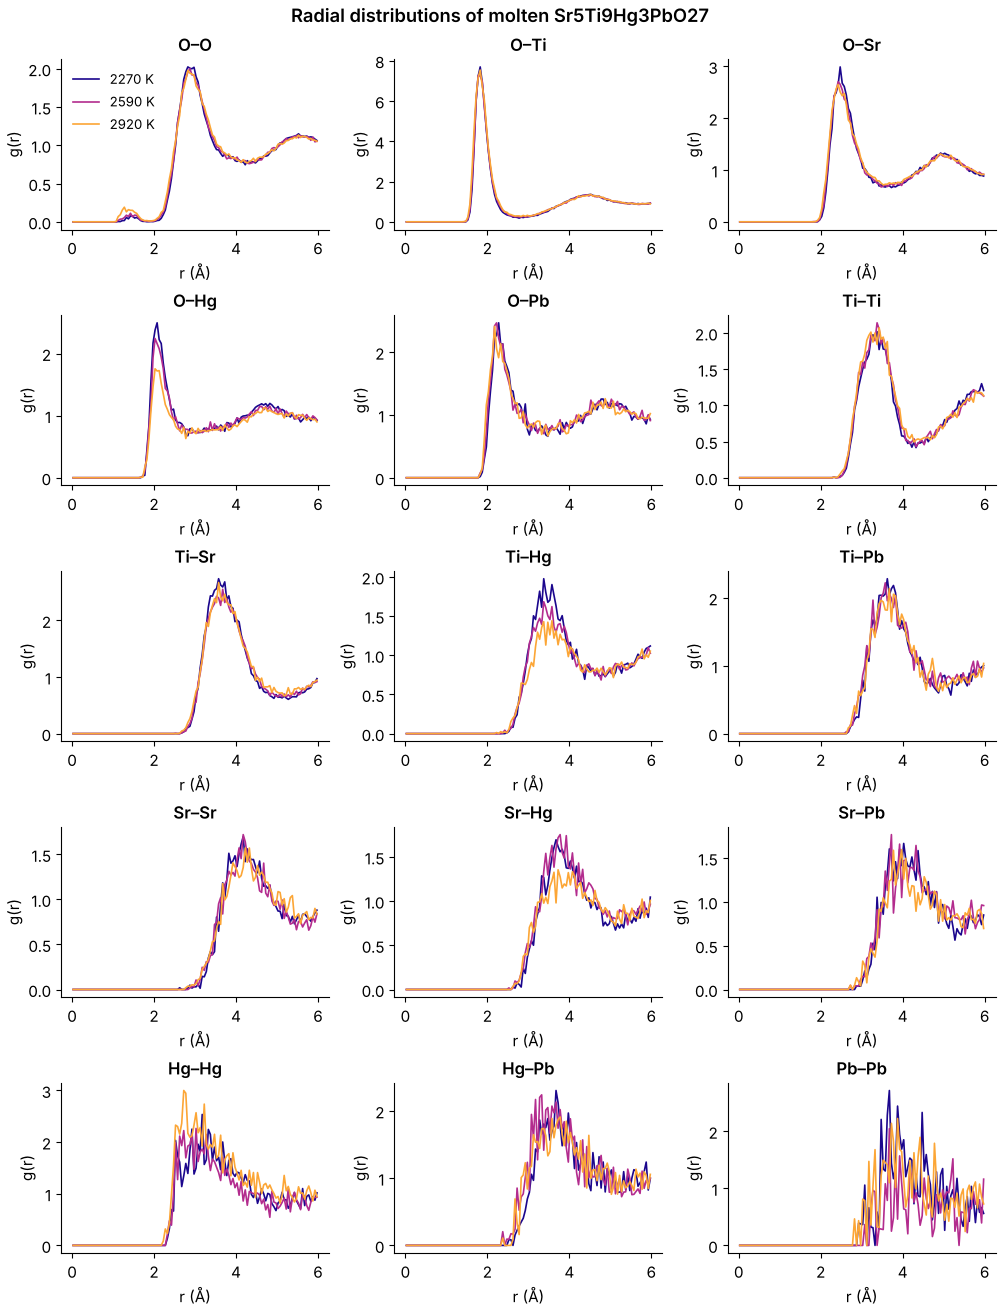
The radial distribution of each pair of elements in molten Sr5Ti9Hg3PbO27, at 2270, 2590 and 2920 K.

The number of neighbours is the integral of 4πr²ρ g(r) out to the minimum after the first peak, on the finer steps. A peak under 0.8 doesn't count, and a pair is left out unless g(r), smoothed, then falls to under 1 and under 0.6 of the peak within the range gathered.

| T (K) | Pair | Peak (Å) | Height | Minimum (Å) | Of the second round the first | Of the first round the second |
| --- | --- | --- | --- | --- | --- | --- |
| 2270 | O–O | 2.83 | 2.0 | 4.25 | 10.44 | 10.44 |
| 2590 | O–O | 2.88 | 2.0 | 4.35 | 10.76 | 10.76 |
| 2920 | O–O | 2.83 | 2.0 | 4.30 | 9.90 | 9.90 |
| 2270 | O–Ti | 1.83 | 7.7 | 2.80 | 1.56 | 4.67 |
| 2590 | O–Ti | 1.78 | 7.3 | 2.80 | 1.55 | 4.65 |
| 2920 | O–Ti | 1.83 | 7.5 | 2.85 | 1.54 | 4.62 |
| 2270 | O–Sr | 2.48 | 3.0 | 3.75 | 1.45 | 7.84 |
| 2590 | O–Sr | 2.43 | 2.7 | 3.55 | 1.25 | 6.73 |
| 2920 | O–Sr | 2.43 | 2.7 | 3.60 | 1.22 | 6.60 |
| 2270 | O–Hg | 2.08 | 2.5 | 3.10 | 0.43 | 3.88 |
| 2590 | O–Hg | 2.02 | 2.2 | 3.00 | 0.36 | 3.26 |
| 2920 | O–Hg | 2.02 | 1.8 | 2.80 | 0.24 | 2.15 |
| 2270 | O–Pb | 2.27 | 2.5 | 3.50 | 0.22 | 5.83 |
| 2590 | O–Pb | 2.23 | 2.5 | 3.35 | 0.19 | 5.05 |
| 2920 | O–Pb | 2.18 | 2.4 | 3.55 | 0.20 | 5.47 |
| 2270 | Ti–Ti | 3.38 | 2.0 | 4.35 | 3.38 | 3.38 |
| 2590 | Ti–Ti | 3.38 | 2.1 | 4.35 | 3.45 | 3.45 |
| 2920 | Ti–Ti | 3.43 | 2.1 | 4.40 | 3.41 | 3.41 |
| 2270 | Ti–Sr | 3.58 | 2.7 | 5.30 | 4.25 | 7.66 |
| 2590 | Ti–Sr | 3.68 | 2.6 | 5.25 | 3.99 | 7.19 |
| 2920 | Ti–Sr | 3.58 | 2.7 | 5.15 | 3.69 | 6.64 |
| 2270 | Ti–Hg | 3.38 | 2.0 | 4.85 | 1.67 | 5.01 |
| 2590 | Ti–Hg | 3.38 | 1.7 | 4.80 | 1.48 | 4.44 |
| 2920 | Ti–Hg | 3.58 | 1.4 | 4.90 | 1.37 | 4.10 |
| 2270 | Ti–Pb | 3.62 | 2.3 | 4.85 | 0.62 | 5.56 |
| 2590 | Ti–Pb | 3.58 | 2.2 | 4.80 | 0.59 | 5.32 |
| 2920 | Ti–Pb | 3.68 | 2.1 | 4.95 | 0.58 | 5.25 |
| 2270 | Sr–Sr | 4.17 | 1.7 | 5.45 | 3.68 | 3.68 |
| 2590 | Sr–Sr | 4.17 | 1.7 | 5.80 | 4.12 | 4.12 |
| 2920 | Sr–Sr | 4.23 | 1.6 | 5.60 | 3.60 | 3.60 |
| 2270 | Sr–Hg | 3.68 | 1.7 | 5.25 | 1.99 | 3.31 |
| 2590 | Sr–Hg | 3.78 | 1.8 | 5.10 | 1.91 | 3.19 |
| 2270 | Sr–Pb | 4.03 | 1.7 | 5.35 | 0.69 | 3.47 |
| 2590 | Sr–Pb | 3.93 | 1.7 | 5.55 | 0.75 | 3.77 |
| 2920 | Sr–Pb | 3.98 | 1.6 | 5.45 | 0.63 | 3.13 |
| 2270 | Hg–Hg | 3.18 | 2.5 | 5.00 | 2.34 | 2.34 |
| 2590 | Hg–Hg | 2.73 | 2.2 | 4.80 | 1.92 | 1.92 |
| 2270 | Hg–Pb | 3.68 | 2.3 | 5.20 | 0.80 | 2.41 |
| 2590 | Hg–Pb | 3.68 | 2.1 | 5.65 | 0.99 | 2.98 |
| 2920 | Hg–Pb | 3.78 | 1.9 | 5.40 | 0.81 | 2.44 |
| 2920 | Pb–Pb | 3.88 | 2.2 | 4.15 | 0.26 | 0.26 |

The same integral, out to about a covalent bond's length, shows bonds between elements that were given negative nominal charges, which those charges don't allow for. The crystal's are counted for as many atoms. All runs began from one melt, so any beyond the crystal's may have formed while that was made.

| T (K) | Pair | Within (Å) | Bonds in the box |
| --- | --- | --- | --- |
| crystal at rest | O–O | 1.70 | 0.0 |
| 2270 | O–O | 1.70 | 1.7 |
| 2590 | O–O | 1.70 | 2.5 |
| 2920 | O–O | 1.70 | 4.4 |

## Diffusion

The mean squared displacement of O, in Å²:

| Time (ps) | 2270 K | 2590 K | 2920 K |
| --- | --- | --- | --- |
| 0.1 | 0.70 | 0.86 | 1.06 |
| 0.2 | 1.19 | 1.52 | 1.95 |
| 0.3 | 1.60 | 2.08 | 2.73 |
| 0.4 | 1.96 | 2.60 | 3.43 |
| 0.7 | 2.90 | 4.02 | 5.33 |
| 1.2 | 4.36 | 6.18 | 8.30 |
| 1.9 | 6.29 | 9.10 | 12.30 |
| 3.1 | 9.51 | 13.93 | 18.99 |
| 5.0 | 14.30 | 21.39 | 29.27 |
| 7.5 | 20.64 | 31.21 | 42.56 |
| 10.0 | 27.23 | 41.42 | 55.29 |
| 12.5 | 33.24 | 50.93 | 67.86 |
| 15.0 | 39.42 | 60.66 | 79.48 |
| 17.5 | 44.86 | 70.25 | 91.72 |
| 20.0 | 50.91 | 80.86 | 104.13 |

The mean squared displacement of Ti, in Å²:

| Time (ps) | 2270 K | 2590 K | 2920 K |
| --- | --- | --- | --- |
| 0.1 | 0.32 | 0.39 | 0.46 |
| 0.2 | 0.60 | 0.75 | 0.92 |
| 0.3 | 0.83 | 1.07 | 1.33 |
| 0.4 | 1.02 | 1.36 | 1.72 |
| 0.7 | 1.55 | 2.17 | 2.75 |
| 1.2 | 2.39 | 3.41 | 4.44 |
| 1.9 | 3.53 | 5.09 | 6.81 |
| 3.1 | 5.45 | 7.93 | 10.87 |
| 5.0 | 8.46 | 12.39 | 17.31 |
| 7.5 | 12.43 | 18.75 | 25.93 |
| 10.0 | 16.54 | 25.54 | 33.57 |
| 12.5 | 20.41 | 32.74 | 41.48 |
| 15.0 | 24.64 | 39.26 | 49.14 |
| 17.5 | 28.35 | 44.62 | 57.22 |
| 20.0 | 32.24 | 51.18 | 65.98 |

The mean squared displacement of Sr, in Å²:

| Time (ps) | 2270 K | 2590 K | 2920 K |
| --- | --- | --- | --- |
| 0.1 | 0.43 | 0.51 | 0.58 |
| 0.2 | 0.94 | 1.16 | 1.39 |
| 0.3 | 1.28 | 1.61 | 2.04 |
| 0.4 | 1.55 | 2.00 | 2.59 |
| 0.7 | 2.25 | 3.04 | 4.09 |
| 1.2 | 3.25 | 4.65 | 6.53 |
| 1.9 | 4.62 | 6.83 | 9.89 |
| 3.1 | 6.84 | 10.48 | 15.55 |
| 5.0 | 10.45 | 16.03 | 24.37 |
| 7.5 | 15.01 | 23.41 | 36.32 |
| 10.0 | 19.07 | 31.25 | 47.12 |
| 12.5 | 22.85 | 38.25 | 57.19 |
| 15.0 | 27.47 | 44.67 | 68.29 |
| 17.5 | 30.74 | 50.04 | 79.22 |
| 20.0 | 36.00 | 56.87 | 90.75 |

The mean squared displacement of Hg, in Å²:

| Time (ps) | 2270 K | 2590 K | 2920 K |
| --- | --- | --- | --- |
| 0.1 | 0.23 | 0.28 | 0.32 |
| 0.2 | 0.74 | 0.91 | 1.06 |
| 0.3 | 1.30 | 1.65 | 1.99 |
| 0.4 | 1.81 | 2.40 | 2.99 |
| 0.7 | 3.05 | 4.44 | 5.99 |
| 1.2 | 4.68 | 7.34 | 10.63 |
| 1.9 | 6.69 | 11.04 | 16.85 |
| 3.1 | 9.62 | 17.36 | 27.22 |
| 5.0 | 14.05 | 26.70 | 43.44 |
| 7.5 | 19.88 | 39.31 | 63.26 |
| 10.0 | 25.06 | 53.39 | 83.28 |
| 12.5 | 29.98 | 66.82 | 104.70 |
| 15.0 | 34.25 | 79.70 | 129.90 |
| 17.5 | 39.50 | 91.08 | 155.42 |
| 20.0 | 43.51 | 100.83 | 179.06 |

The mean squared displacement of Pb, in Å²:

| Time (ps) | 2270 K | 2590 K | 2920 K |
| --- | --- | --- | --- |
| 0.1 | 0.23 | 0.28 | 0.29 |
| 0.2 | 0.70 | 0.87 | 0.93 |
| 0.3 | 1.17 | 1.50 | 1.66 |
| 0.4 | 1.56 | 2.08 | 2.37 |
| 0.7 | 2.42 | 3.51 | 4.33 |
| 1.2 | 3.54 | 5.43 | 7.35 |
| 1.9 | 5.05 | 7.98 | 11.15 |
| 3.1 | 7.90 | 12.11 | 17.93 |
| 5.0 | 12.20 | 18.95 | 29.24 |
| 7.5 | 17.28 | 29.05 | 45.50 |
| 10.0 | 22.74 | 39.12 | 59.96 |
| 12.5 | 29.90 | 49.79 | 73.91 |
| 15.0 | 35.94 | 62.04 | 88.42 |
| 17.5 | 42.96 | 74.19 | 105.96 |
| 20.0 | 53.78 | 90.16 | 126.67 |

D is a sixth of the slope between a tenth and four tenths of the run, with an error from resampling the atoms. The table has it in 10⁻⁵ cm²/s, which is a tenth of an Å²/ps.

| Element | 2270 K | 2590 K | 2920 K |
| --- | --- | --- | --- |
| O | 4.06 ± 0.19 | 6.57 ± 0.33 | 8.26 ± 0.39 |
| Ti | 2.65 ± 0.22 | 4.33 ± 0.35 | 5.34 ± 0.46 |
| Sr | 2.77 ± 0.28 | 4.50 ± 0.43 | 7.29 ± 0.66 |
| Hg | 3.26 ± 0.54 | 8.39 ± 1.12 | 15.19 ± 2.68 |
| Pb | 4.51 ± 0.96 | 7.78 ± 2.78 | 10.52 ± 2.59 |

No ionic conductivity is given for a run that isn't fluid, or in which 3% of the anions or more are bonded to one another.

## Ionic conductivity

If the ions moved independently with their nominal charges, σ would be Σ N q² D / (V kT), which is 16.02 S/cm when q is in e, D in Å²/ps, V in Å³ and kT in eV. At 2270 K that is 16.02 × (162 × 2² × 0.4059 + 54 × 4² × 0.2649 + 30 × 2² × 0.2773 + 18 × 2² × 0.3257 + 6 × 2² × 0.4508)/(4712 × 0.1956) = 9.72 S/cm. Ions that are bound in a complex move together and carry less. So the second value uses the growth of the squared total dipole, Σ q r, between 1 and 3 ps, in the place of 6 t Σ N q² D. Its error is from five blocks.

| T (K) | Independent (S/cm) | Dipole's growth over 6 t V (e²/Å ps) | Together (S/cm) |
| --- | --- | --- | --- |
| 2270 | 9.72 ± 0.41 | 3.87e-2 ± 6.21e-3 | 3.17 ± 0.51 |

## Viscosity

The viscosity is V/kT times the integral of a shear stress's correlation with itself. Five independent shear stresses were followed, each in two halves of the run, and the error is the standard error of those ten. The table has the integral in mPa s against its upper limit.

| Limit (ps) | 2270 K | 2590 K | 2920 K |
| --- | --- | --- | --- |
| 0.2 | 2.56 ± 0.16 | 1.91 ± 0.14 | 1.56 ± 0.11 |
| 0.4 | 3.51 ± 0.29 | 2.40 ± 0.20 | 1.86 ± 0.18 |
| 0.6 | 4.15 ± 0.40 | 2.58 ± 0.20 | 2.00 ± 0.26 |
| 0.8 | 4.68 ± 0.50 | 2.65 ± 0.25 | 2.04 ± 0.35 |
| 1.0 | 5.13 ± 0.55 | 2.78 ± 0.35 | 2.15 ± 0.40 |
| 1.2 | 5.43 ± 0.55 | 2.90 ± 0.44 | 2.24 ± 0.41 |
| 1.4 | 5.62 ± 0.56 | 2.97 ± 0.53 | 2.36 ± 0.37 |
| 1.6 | 5.74 ± 0.54 | 3.08 ± 0.64 | 2.32 ± 0.39 |
| 1.8 | 5.75 ± 0.57 | 3.23 ± 0.70 | 2.20 ± 0.36 |
| 2.0 | 5.64 ± 0.58 | 3.35 ± 0.73 | 2.17 ± 0.40 |
| 2.2 | 5.47 ± 0.58 | 3.40 ± 0.72 | 2.01 ± 0.43 |
| 2.4 | 5.49 ± 0.59 | 3.52 ± 0.72 | 1.88 ± 0.46 |
| 2.6 | 5.54 ± 0.62 | 3.53 ± 0.75 | 1.83 ± 0.49 |
| 2.8 | 5.64 ± 0.67 | 3.48 ± 0.79 | 1.72 ± 0.48 |
| 3.0 | 5.82 ± 0.73 | 3.35 ± 0.84 | 1.62 ± 0.47 |
| 3.2 | 5.78 ± 0.74 | 3.38 ± 0.89 | 1.49 ± 0.46 |
| 3.4 | 5.78 ± 0.74 | 3.48 ± 0.90 | 1.47 ± 0.42 |
| 3.6 | 5.79 ± 0.76 | 3.36 ± 0.85 | 1.48 ± 0.42 |
| 3.8 | 5.71 ± 0.74 | 3.34 ± 0.83 | 1.58 ± 0.45 |
| 4.0 | 5.69 ± 0.77 | 3.37 ± 0.79 | 1.73 ± 0.44 |

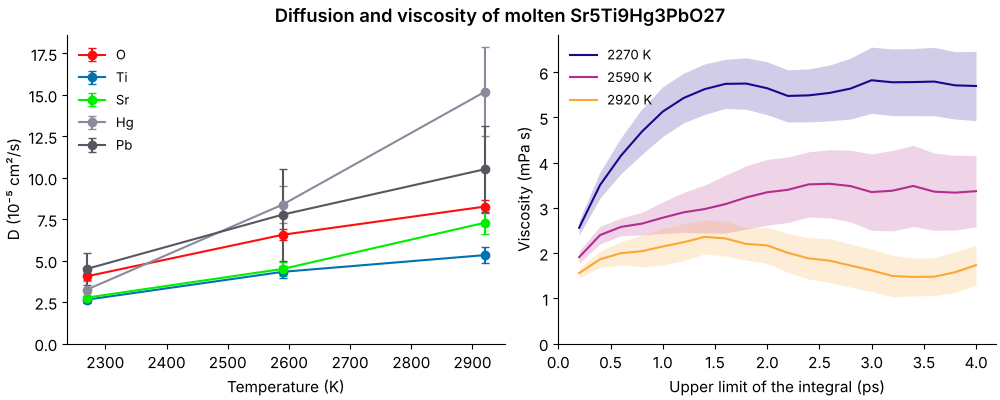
Each element's diffusion coefficient in molten Sr5Ti9Hg3PbO27 against temperature (left), and the Green–Kubo integral of its shear stress with its standard error (right). Its noise grows with the limit, so a viscosity is read from the first stretch that rises by under 15%, if there is one, and leaves out any later drift.

Noise grows with the limit, so the value taken is the mean over the first stretch, from 0.6, 1, 1.4 or 2 ps to twice that, in which the integral rises by under 15%. Half that stretch's change is added to its error in quadrature. Failing such a stretch the last is used, and gives only a lower limit if the rise is larger than the error. At 2270 K it is 5.55 ± 0.61 mPa s, from 1 to 2 ps. At 2590 K it is 2.73 ± 0.35 mPa s, from 0.6 to 1.2 ps. At 2920 K it is 2.11 ± 0.38 mPa s, from 0.6 to 1.2 ps.
